# Compression and biaxial strain: Ta5Sb4As5Se8N18, polymorph F1

The nominal charges in Ta5Sb4As5Se8N18 are Ta +5, Sb +5, As +5, Se -2 and N -3.

## Compression and biaxial strain of Ta5Sb4As5Se8N18, polymorph F1

The elastic constants hold for small strains. These calculations go further, to see how the crystal stiffens under pressure, which of its bonds give way, and what it would cost to hold it to a substrate.

The values are for this polymorph's structure F1-1.

### The set-up

The settings and the unstrained structure are those of the elastic constants: VASP with plane waves up to 600 eV and r²SCAN+rVV10, in a cell of 40 atoms with a 12×4×2 k-mesh. In this calculation the cell at rest has no gap, so every cell's levels are filled by linear tetrahedra, whether or not its distortion opens one. There is no spin polarisation or spin–orbit coupling. Normal stresses first have the finite basis's offset taken off, which the strained cells put at 0.153 GPa, with tension positive, times the unstrained volume over the cell's own. The unstrained cell keeps a stress of -0.002 0.000 0.027 -0.011 0.007 0.000 GPa, with tension positive and in the order xx, yy, zz, yz, xz, xy. All pressures, stresses and energies here are counted from the unstrained cell's. A relaxation starts from a guess in the open learned potential PET-OMat, as far as that stays near the start, and DFT takes it to forces under 10 meV/Å, or 20 after eight points. One that doesn't get there may end by repeating its best geometry. For each point the listings have VASP's last cycle, its energy in eV and its stress, and then the largest force. The stress is in kbar, in the order xx, yy, zz, xy, yz, zx, and is positive in compression, so a tenth of the mean of the first three is a pressure in GPa. The unstrained cell's last point was:

```
DAV:  14    -0.715752223753E+03   -0.56534E-08   -0.77233E-08 13140   0.421E-03
   1 F= -.71575222E+03 E0= -.71575222E+03  d E =0.000000E+00
  in kB      -1.50563    -1.53126    -1.79379     0.00349     0.11029    -0.07191
```

### As a strained film

The (0 0 1) planes are the lattice's most widely spaced, with the normal (0.00, 0.00, 1.00), and are the one orientation tried for a film. That plane is stretched or squeezed equally in all directions, as a substrate would hold it, with a positive misfit for a stretch, while the atoms, the thickness and the tilt of the cell's third axis relax. The cell is bulk crystal, with no surface or interface.

At a misfit of -2.0% the points were:

```
point 1
DAV:  12    -0.715220443884E+03    0.66496E-06   -0.57562E-06 21720   0.184E-02
   1 F= -.71522044E+03 E0= -.71522044E+03  d E =0.000000E+00
  in kB      43.65785    55.29096    25.68481    -2.42838     0.84816     1.89172
  largest force 3728.2 meV/Å
point 2
DAV:  13    -0.715498909831E+03    0.72295E-06   -0.12857E-06 17544   0.177E-02
   1 F= -.71549891E+03 E0= -.71549891E+03  d E =0.000000E+00
  in kB      24.37245    20.08247    -2.54600    -0.21778    -0.28623     0.24373
  largest force 507.1 meV/Å
point 3
DAV:  10    -0.715504545335E+03    0.55447E-06   -0.23534E-06 18288   0.170E-02
   1 F= -.71550455E+03 E0= -.71550455E+03  d E =0.000000E+00
  in kB      24.76367    18.47837    -1.87322     0.10213     0.02594    -0.08118
  largest force 64.0 meV/Å
point 4
DAV:   9    -0.715502307376E+03   -0.28221E-06   -0.70891E-06 24660   0.177E-02
   1 F= -.71550231E+03 E0= -.71550231E+03  d E =0.000000E+00
  in kB      24.97848    17.92212    -1.38784     0.16135     0.22504    -0.14393
  largest force 119.2 meV/Å
point 5
DAV:   9    -0.715506153374E+03    0.44963E-06   -0.29091E-06 19572   0.162E-02
   1 F= -.71550615E+03 E0= -.71550615E+03  d E =0.000000E+00
  in kB      24.87009    18.42965    -1.75516     0.08726     0.20491    -0.07326
  largest force 22.1 meV/Å
point 6
DAV:   9    -0.715506562807E+03    0.11155E-05   -0.25254E-06 19920   0.215E-02
   1 F= -.71550656E+03 E0= -.71550656E+03  d E =0.000000E+00
  in kB      24.80052    18.28675    -1.68958     0.10961     0.20129    -0.08443
  largest force 26.0 meV/Å
point 7
DAV:   8    -0.715506814517E+03    0.12754E-05   -0.52847E-06 21420   0.201E-02
   1 F= -.71550681E+03 E0= -.71550681E+03  d E =0.000000E+00
  in kB      24.75771    18.24699    -1.82157     0.07547     0.18295    -0.06169
  largest force 27.6 meV/Å
point 8
DAV:   9    -0.715507156628E+03    0.92298E-06   -0.12453E-06 17508   0.159E-02
   1 F= -.71550716E+03 E0= -.71550716E+03  d E =0.000000E+00
  in kB      24.65031    18.20159    -2.00744     0.11051     0.15143    -0.08131
  largest force 39.1 meV/Å
point 9
DAV:  10    -0.715507233042E+03    0.12199E-05   -0.13258E-06 17484   0.169E-02
   1 F= -.71550723E+03 E0= -.71550723E+03  d E =0.000000E+00
  in kB      24.44043    18.02558    -2.42090     0.12809     0.11916    -0.02233
  largest force 95.1 meV/Å
point 10
DAV:   9    -0.715507633178E+03    0.13620E-06   -0.20344E-06 18702   0.201E-02
   1 F= -.71550763E+03 E0= -.71550763E+03  d E =0.000000E+00
  in kB      24.40264    18.04349    -2.33031     0.14166     0.11641    -0.07863
  largest force 69.7 meV/Å
point 11
DAV:   9    -0.715507975129E+03   -0.32400E-06   -0.17705E-06 18276   0.177E-02
   1 F= -.71550798E+03 E0= -.71550798E+03  d E =0.000000E+00
  in kB      24.63155    18.34468    -1.51383     0.11084     0.13549    -0.21274
  largest force 98.3 meV/Å
point 12
DAV:   8    -0.715508264006E+03    0.14634E-06   -0.20596E-06 18132   0.198E-02
   1 F= -.71550826E+03 E0= -.71550826E+03  d E =0.000000E+00
  in kB      24.53994    18.12140    -1.82617     0.10910     0.15428    -0.11525
  largest force 17.3 meV/Å
```

The last point's cell, positions and forces are:

```
  volume of cell :      850.65
      direct lattice vectors                 reciprocal lattice vectors
     3.486495786  0.000210989  0.002251454     0.286803495  0.044112061  0.022881220
    -1.734456548 11.263062164  0.026716722    -0.000011906  0.088759966  0.010118485
    -1.347932436 -2.468835642 21.655190252    -0.000029804 -0.000114092  0.046163443

 POSITION                                       TOTAL-FORCE (eV/Angst)
 -----------------------------------------------------------------------------------
      1.25764     -0.72870      7.66791        -0.008180     -0.006831     -0.004692
      1.42939      6.45678     13.25323        -0.007342     -0.005107      0.014752
      0.42698      4.63819     10.31264         0.000804     -0.008886      0.000001
      1.28046      1.40040     17.30625        -0.000620     -0.000297     -0.000489
      0.86226      2.68286      7.23488         0.002468     -0.001817      0.001015
     -0.96131      9.90812      6.93438         0.006833      0.007559      0.001773
      1.28241      4.87544     16.93497        -0.000129      0.001045     -0.000483
     -0.23590      0.71597     10.24113        -0.000473      0.001945     -0.000770
     -0.46167      3.08877     17.16537        -0.000798      0.000474     -0.000564
     -0.75930      1.49050      9.66661         0.000883     -0.002143      0.000166
      0.08935      9.19346     10.71856        -0.000099      0.001224      0.000789
     -0.98079      6.68153      7.79777         0.001219     -0.005878     -0.001790
     -1.43239      7.02904      8.73565        -0.000938      0.003481      0.000213
     -0.23909      9.49042     11.72287         0.000473     -0.001561      0.000512
      0.94285      3.77762      7.26266        -0.001340      0.001155     -0.004398
      0.92592      3.85124     10.89267        -0.000141      0.007101      0.000559
     -1.60184      6.67785     12.27661         0.007407      0.005534     -0.014647
     -0.46376     -0.55029     17.52735        -0.000863      0.001160     -0.000247
      0.89140     10.58662      0.14286        -0.002106      0.001652      0.003674
      0.88208      0.78556      1.04671         0.000186     -0.000818     -0.000070
      0.88321      6.85725      4.52210         0.001384      0.000902     -0.000845
      1.27624     -2.00999     19.57629         0.001742     -0.001340      0.000600
     -0.85934      5.18118      4.32986        -0.000103      0.000236     -0.001226
     -0.45768      3.55723     14.13452        -0.000330      0.000228      0.000950
      2.62332      1.37413      4.37431         0.000603      0.002947      0.004662
     -0.45884      3.38494     20.04979        -0.000180      0.000308     -0.000437
     -2.19894      9.36110     14.97507        -0.000174     -0.000986      0.000612
     -2.20356      6.54986     19.36502        -0.000707     -0.000095     -0.000977
      1.27796      0.33315     20.18697        -0.000641      0.001231     -0.000076
     -0.45698      7.13431     16.42392        -0.000224     -0.000586      0.000106
      0.88828      7.98315      2.36306         0.000421      0.000346      0.001630
      0.88073     -0.29176      3.52106         0.000016     -0.004330     -0.004353
     -0.46103      0.84842     14.10513         0.000431     -0.000539     -0.002357
     -0.85222      6.86399      0.55412        -0.004493     -0.000735      0.003720
      2.62757      4.29548      1.84447         0.009281     -0.000846      0.001387
     -2.20022      8.65797     17.60865        -0.002244      0.002267      0.000717
     -0.46162      5.04526     17.90545        -0.000216      0.000792      0.000278
      1.28220      3.09752     16.13645        -0.000072      0.001672     -0.000454
     -0.46355      1.33046     18.32023        -0.001885      0.000891      0.000845
      1.27930     -0.37715     16.27735         0.000145     -0.001355     -0.000086
 -----------------------------------------------------------------------------------
    total drift:                               -0.012140      0.001861      0.020925
```

At a misfit of +2.0% the points were:

```
point 1
DAV:  13    -0.715270203906E+03    0.63159E-06   -0.26399E-06 18585   0.160E-02
   1 F= -.71527020E+03 E0= -.71527020E+03  d E =0.000000E+00
  in kB     -38.82826   -48.46261   -24.32729     2.10591    -0.36905    -1.52787
  largest force 3162.1 meV/Å
point 2
DAV:  12    -0.715506003236E+03    0.53710E-06   -0.96067E-06 23415   0.183E-02
   1 F= -.71550600E+03 E0= -.71550600E+03  d E =0.000000E+00
  in kB     -21.91036   -15.90665     1.59415     0.17820     0.47128    -0.18223
  largest force 560.7 meV/Å
point 3
DAV:  11    -0.715503579044E+03   -0.34918E-06   -0.62065E-06 25725   0.133E-02
   1 F= -.71550358E+03 E0= -.71550358E+03  d E =0.000000E+00
  in kB     -22.56611   -14.58876    -1.07629    -0.48916    -0.25844     0.22568
  largest force 533.5 meV/Å
point 4
DAV:  10    -0.715529300972E+03   -0.10680E-06   -0.13524E-05 31320   0.171E-02
   1 F= -.71552930E+03 E0= -.71552930E+03  d E =0.000000E+00
  in kB     -23.86168   -18.52788    -1.39761     0.02565     0.19449    -0.00619
  largest force 83.1 meV/Å
point 5
DAV:   9    -0.715531930940E+03   -0.13037E-05   -0.80372E-06 24255   0.192E-02
   1 F= -.71553193E+03 E0= -.71553193E+03  d E =0.000000E+00
  in kB     -24.05149   -18.36476    -2.19953    -0.19584    -0.13047    -0.20494
  largest force 281.8 meV/Å
point 6
DAV:   8    -0.715532138286E+03   -0.49840E-08   -0.45147E-06 23145   0.152E-02
   1 F= -.71553214E+03 E0= -.71553214E+03  d E =0.000000E+00
  in kB     -23.76098   -18.05804    -1.65454     0.26743     0.32338     0.14938
  largest force 323.9 meV/Å
point 7
DAV:   7    -0.715532717128E+03    0.15059E-05   -0.92259E-06 26655   0.169E-02
   1 F= -.71553272E+03 E0= -.71553272E+03  d E =0.000000E+00
  in kB     -23.89591   -18.25685    -1.71648     0.02543     0.08780     0.00239
  largest force 92.5 meV/Å
point 8
DAV:   8    -0.715532313994E+03   -0.57514E-06   -0.17060E-06 18465   0.134E-02
   1 F= -.71553231E+03 E0= -.71553231E+03  d E =0.000000E+00
  in kB     -24.14004   -18.66038    -2.03131    -0.23248    -0.19459    -0.10142
  largest force 372.4 meV/Å
point 9
DAV:   7    -0.715533087797E+03    0.17339E-05   -0.15317E-05 31725   0.198E-02
   1 F= -.71553309E+03 E0= -.71553309E+03  d E =0.000000E+00
  in kB     -23.89796   -18.26874    -1.84109    -0.00069     0.06432    -0.01759
  largest force 27.8 meV/Å
point 10
DAV:   7    -0.715533170474E+03    0.14679E-06   -0.52459E-06 22770   0.162E-02
   1 F= -.71553317E+03 E0= -.71553317E+03  d E =0.000000E+00
  in kB     -23.95452   -18.34130    -1.95444    -0.01580     0.03058    -0.02698
  largest force 65.8 meV/Å
point 11
DAV:   8    -0.715533343409E+03   -0.13288E-05   -0.10637E-06 16125   0.141E-02
   1 F= -.71553334E+03 E0= -.71553334E+03  d E =0.000000E+00
  in kB     -23.99458   -18.38750    -1.97975    -0.07240    -0.00965    -0.06544
  largest force 131.5 meV/Å
point 12
DAV:   7    -0.715533422229E+03    0.15291E-06   -0.19299E-06 17820   0.113E-02
   1 F= -.71553342E+03 E0= -.71553342E+03  d E =0.000000E+00
  in kB     -23.89674   -18.18830    -1.80813    -0.09588     0.00202     0.00503
  largest force 44.9 meV/Å
point 13
DAV:   7    -0.715533583714E+03   -0.19641E-05   -0.41578E-06 20355   0.153E-02
   1 F= -.71553358E+03 E0= -.71553358E+03  d E =0.000000E+00
  in kB     -23.90084   -18.21176    -1.81844     0.00552     0.09494     0.00711
  largest force 73.4 meV/Å
point 14
DAV:   7    -0.715533714399E+03   -0.49230E-06   -0.38230E-06 20355   0.172E-02
   1 F= -.71553371E+03 E0= -.71553371E+03  d E =0.000000E+00
  in kB     -23.88819   -18.16791    -1.90436    -0.01314     0.09807     0.06192
  largest force 75.8 meV/Å
point 15
DAV:   7    -0.715533778835E+03   -0.66264E-06   -0.32327E-06 19125   0.154E-02
   1 F= -.71553378E+03 E0= -.71553378E+03  d E =0.000000E+00
  in kB     -23.90126   -18.12736    -1.87829    -0.08421     0.01092     0.04254
  largest force 69.5 meV/Å
point 16
DAV:   6    -0.715533761921E+03   -0.33054E-06   -0.17451E-05 31125   0.277E-02
   1 F= -.71553376E+03 E0= -.71553376E+03  d E =0.000000E+00
  in kB     -23.83894   -18.12053    -1.67020    -0.01969     0.02409    -0.06599
  largest force 49.2 meV/Å
point 17
DAV:   7    -0.715533815801E+03   -0.92971E-06   -0.13342E-06 15615   0.184E-02
   1 F= -.71553382E+03 E0= -.71553382E+03  d E =0.000000E+00
  in kB     -23.85303   -18.10424    -1.71621    -0.04299     0.04358    -0.01379
  largest force 19.1 meV/Å
```

The last point's cell, positions and forces are:

```
  volume of cell :      897.58
      direct lattice vectors                 reciprocal lattice vectors
     3.628777650  0.000254737 -0.009449786     0.275635384  0.042326566  0.024371118
    -1.805190575 11.722691683  0.057162265     0.000020566  0.085258091  0.010195840
    -1.477676065 -2.522063619 21.092594576     0.000123433 -0.000212092  0.047393292

 POSITION                                       TOTAL-FORCE (eV/Angst)
 -----------------------------------------------------------------------------------
      1.26651     -0.79230      7.45652        -0.001023     -0.000801     -0.002073
      1.39084      6.61658     13.03899         0.001291     -0.002338     -0.003629
      0.42528      4.84960     10.12724        -0.002260      0.002855     -0.001445
      1.25235      1.55117     16.82497        -0.000534     -0.000235     -0.001072
      0.93990      2.81882      7.03249         0.000040     -0.001767      0.001420
     -1.10042     10.23486      6.87671         0.001000      0.001295      0.000267
      1.25246      5.08679     16.52409        -0.000117     -0.001094     -0.000603
     -0.25068      0.71822      9.89829         0.009275     -0.015151      0.006941
     -0.56215      3.27946     16.67740        -0.000611     -0.000854     -0.000593
     -0.77484      1.55206      9.41466        -0.008702      0.013190     -0.009334
      0.10591      9.53523     10.43765         0.004694     -0.004445     -0.011269
     -0.97024      6.89129      7.69517         0.001674     -0.002373     -0.004011
     -1.49959      7.26525      8.58071        -0.002639      0.001554      0.003656
     -0.33602      9.88038     11.38108        -0.003938      0.004093      0.011084
      1.02011      3.91327      7.07244         0.000096      0.000545      0.001076
      0.98141      4.00565     10.55495         0.002137     -0.003672      0.001427
     -1.75002      6.99829     12.14199        -0.002011     -0.000424      0.002882
     -0.56157     -0.45696     17.05698        -0.000143     -0.000602     -0.000798
      0.93745     11.13211      0.16504        -0.001407     -0.000708     -0.000343
      0.93075      0.85401      1.02265        -0.000573     -0.000764      0.000332
      0.92964      7.10084      4.43171         0.000443     -0.001012      0.000180
      1.25761     -1.97062     19.02024        -0.000263     -0.000072     -0.000736
     -0.88439      5.44972      4.25881        -0.000310     -0.000591     -0.000133
     -0.57179      3.59108     13.71856         0.000500      0.000105      0.000086
      2.75015      1.32770      4.30634        -0.000839     -0.001927      0.000266
     -0.55793      3.59660     19.51448         0.000243     -0.000162     -0.000532
     -2.37393      9.85461     14.61224         0.000781     -0.000266      0.000049
     -2.36636      6.90028     18.85594         0.000067      0.000012     -0.000242
      1.25960      0.41318     19.62168        -0.000426     -0.000204     -0.000023
     -0.55665      7.54928     16.07376         0.000054     -0.000141      0.000363
      0.92763      8.25224      2.28695         0.000708     -0.000776      0.000059
      0.93375     -0.28587      3.44968         0.001829      0.001119      0.002684
     -0.57114      0.86916     13.70793        -0.000702     -0.001747      0.000867
     -0.89234      7.15141      0.51085        -0.002010      0.001497     -0.000572
      2.73821      4.56424      1.76844         0.000768      0.000392      0.000402
     -2.36704      9.15041     17.17435        -0.000327      0.003511      0.000405
     -0.56037      5.30002     17.41926         0.000505      0.002773      0.000649
      1.24958      3.30689     15.72109         0.001382      0.004313     -0.000175
     -0.55960      1.44428     17.78240         0.000471      0.002747      0.001149
      1.24976     -0.29369     15.86288         0.000880      0.002125      0.001336
 -----------------------------------------------------------------------------------
    total drift:                               -0.001614      0.016112      0.011664
```

The stress that the unstrained cell keeps does work on any strain, which would favour one sign. So the strain energy is the energy less V₀ σ₀:ε, where ε is the whole strain of the relaxed cell. Together, the points are:

| misfit (%) | energy (meV/atom) | strain energy (meV/atom) | from the elastic tensor (meV/atom) | mean tension in the plane (GPa) | strain along the normal (%) | space group |
| --- | --- | --- | --- | --- | --- | --- |
| -2.0 | 6.10 | 6.04 | 5.78 | -2.289 | 1.41 | P1 |
| 0.0 | 0.00 | 0.00 | 0.00 | 0.000 | 0.00 | P1 |
| 2.0 | 5.46 | 5.52 | 5.78 | 1.950 | -1.22 | P1 |

The elastic tensor gives this plane a biaxial modulus M of 106.0 GPa, an energy of M e² per volume, and a strain along the normal of -0.71 e. The strain energies depart from that as the response stops being linear.

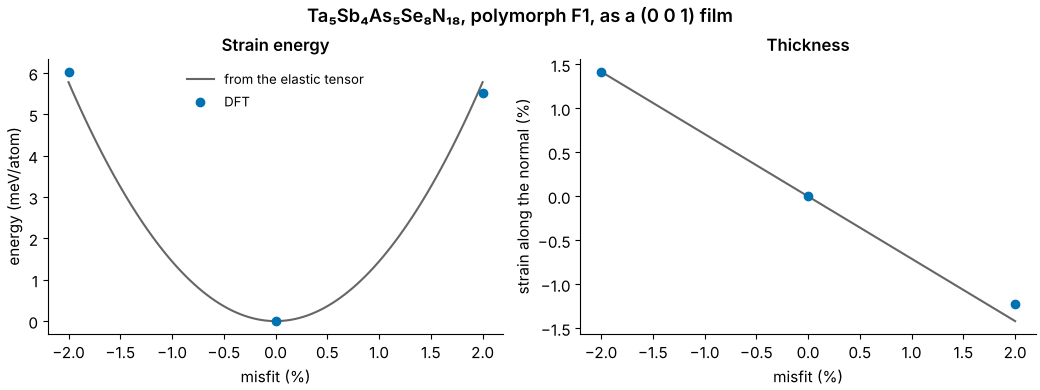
The strain energy of polymorph F1 when its (0 0 1) plane is stretched or squeezed equally in all directions (left), and its strain along the normal (right). The grey lines are what the elastic tensor predicts.

Too few pressures are left for a fit.

### Runs that are left out

The relaxation at 0.75 GPa is left out, since its atoms were still moving when it stopped, with a force of 921 meV/Å. Its last point was:

```
DAV:  11    -0.715643194725E+03    0.12006E-05   -0.35701E-06 21990   0.183E-02
   1 F= -.71564319E+03 E0= -.71564319E+03  d E =0.000000E+00
  in kB       5.60214     4.70537     1.85346     0.39763     1.36388    -0.19854
```

The last point's cell, positions and forces are:

```
  volume of cell :      839.69
      direct lattice vectors                 reciprocal lattice vectors
     3.542556346 -0.004061220  0.007935214     0.282279486  0.043870547  0.023589170
    -1.775968323 11.432592108 -0.009947053     0.000076045  0.087490462  0.010828060
    -1.334097323 -2.565044111 20.734862776    -0.000107992  0.000025182  0.048224121

 POSITION                                       TOTAL-FORCE (eV/Angst)
 -----------------------------------------------------------------------------------
     -0.99646      9.97115      7.27146         0.262771     -0.079541     -0.289473
      1.34817      6.48008     12.64031        -0.029384      0.035197     -0.188915
      1.29441      3.92954      9.94800         0.002861     -0.421665      0.328330
      1.30660      1.52013     16.50919        -0.002011      0.002489      0.000506
      0.86015      2.93192      6.98404        -0.012088      0.115041     -0.012080
     -0.28433      9.79556      6.45111        -0.258792      0.091796      0.290160
      1.30864      5.01829     16.15319        -0.000614     -0.001182     -0.002157
     -0.45459      0.44036      9.55618        -0.264886      0.415481     -0.777753
     -0.46527      3.22589     16.35552        -0.000329      0.001553      0.002896
     -0.82861      0.93665      8.64442         0.271324     -0.413728      0.776788
     -0.22549      9.27719     10.13648        -0.043848      0.039014      0.407018
     -0.89327      6.71622      7.73684         0.057610     -0.065315      0.306626
     -0.63480      6.44487      8.77049        -0.058857      0.068346     -0.306606
     -0.43901      9.49020     11.19445         0.054806     -0.043166     -0.397837
      0.85375      4.03017      6.93767         0.003742     -0.114067      0.010217
      1.28309      3.01493     10.56136         0.000744      0.426308     -0.330591
      1.24896      6.74338     11.57735         0.033111     -0.040655      0.185348
     -0.46695     -0.44916     16.73519        -0.000143      0.001080      0.001463
      0.85481     10.94239      0.19023        -0.003044      0.001597      0.001942
      0.85879      0.98103      1.09565        -0.000439      0.004550     -0.003223
      0.89358      7.05656      4.52317        -0.000671     -0.006896      0.000314
      1.30356     -1.92623     18.74969        -0.001248      0.000299     -0.001128
     -0.88026      5.40098      4.30747        -0.003060     -0.004974      0.001944
     -0.45999      3.62116     13.36217        -0.002588      0.000831      0.011608
      2.62000      1.49997      4.40660        -0.004170     -0.002785      0.001478
     -0.45280      3.53571     19.21175        -0.002255      0.001261      0.002098
     -2.23777      9.59636     14.18834         0.001158     -0.002080     -0.002840
     -2.24030      6.75838     18.52383        -0.000658     -0.001648     -0.000492
      1.30133      0.43216     19.35213        -0.001565     -0.000367      0.004091
     -0.46575      7.34682     15.64367        -0.000118     -0.000471      0.000292
      0.88162      8.22444      2.38912        -0.003034      0.005893      0.000984
      0.84708     -0.13273      3.53286         0.000579      0.003577      0.002161
     -0.45863      0.90350     13.34214        -0.001607     -0.001128     -0.002184
     -0.88570      7.12694      0.58460         0.005731      0.005437      0.001721
      2.65828      4.52993      1.83169         0.002585     -0.005285      0.003542
     -2.24056      8.90621     16.78600        -0.001503     -0.001997     -0.009655
     -0.46346      5.20939     17.08631        -0.000643      0.000309     -0.001817
      1.30770      3.23652     15.36308        -0.000035     -0.002006     -0.005077
     -0.46646      1.44135     17.49417        -0.000360     -0.004878     -0.002975
      1.30769     -0.28652     15.50973         0.000926     -0.006226     -0.006723
 -----------------------------------------------------------------------------------
    total drift:                                0.009712     -0.005261      0.000176
```

The relaxation at 2 GPa is left out, since its atoms were still moving when it stopped, with a force of 535 meV/Å. Its last point was:

```
DAV:   9    -0.715337541217E+03    0.14382E-05   -0.17573E-05 29886   0.275E-02
   1 F= -.71533754E+03 E0= -.71533754E+03  d E =0.000000E+00
  in kB      18.16687    18.75563    16.96929     0.53998    -0.07061    -0.02417
```

The last point's cell, positions and forces are:

```
  volume of cell :      795.63
      direct lattice vectors                 reciprocal lattice vectors
     3.522974791 -0.003827881  0.029537867     0.283709011  0.043918444  0.022629284
    -1.765489900 11.375360904  0.057325591     0.000006017  0.087856473  0.010667835
    -1.209044919 -2.407902758 19.831306856    -0.000422590 -0.000319378  0.050360778

 POSITION                                       TOTAL-FORCE (eV/Angst)
 -----------------------------------------------------------------------------------
     -0.69083     10.37953      6.97722         0.004506     -0.171782     -0.046568
      1.45400      6.53502     12.07952        -0.035500     -0.062341      0.152530
      1.83551      4.14426      9.60066         0.252615      0.455857     -0.122759
      1.40771      1.62549     15.74746         0.000278     -0.000744     -0.003220
      0.83028      2.97013      6.71513         0.049290     -0.117294     -0.033443
     -1.01024      9.40891      6.57186        -0.005626      0.167175      0.065043
      1.41169      5.12542     15.40481         0.001834     -0.000075     -0.001000
     -0.15877      0.55820      9.09578        -0.132811      0.163794     -0.235636
     -0.34937      3.33208     15.60880        -0.002129     -0.001456     -0.004302
     -0.74315      1.13930      8.36795         0.137252     -0.172359      0.225661
      0.31829      9.33464      9.58726        -0.191063      0.050938      0.463384
     -0.99889      6.64055      7.63504         0.010136      0.003532      0.011326
     -0.29784      6.65067      8.47890        -0.007027     -0.001755     -0.006984
     -0.17742      9.50986     10.55432         0.194329     -0.035708     -0.476627
      0.36143      3.92015      6.99986        -0.052376      0.111539      0.030403
      1.32780      3.21128      9.86245        -0.252553     -0.448436      0.127984
     -1.86703      6.92673     11.04373         0.033460      0.059648     -0.148421
     -0.35642     -0.33395     15.93789        -0.000127      0.002128     -0.005923
      0.82324     10.82250      0.33147         0.000670      0.000282      0.002329
      0.82260      0.92487      1.15264        -0.005633     -0.002730     -0.002993
      0.70282      6.97940      4.63314        -0.006103     -0.004296     -0.002448
      1.39292     -1.81920     17.94023        -0.003038     -0.001345     -0.000096
     -1.06103      5.32418      4.39430         0.002370      0.000845      0.004177
     -0.31512      3.76985     12.62204         0.000598      0.000691      0.002944
      2.56011      1.36949      4.47662        -0.002533      0.002444      0.006603
     -0.41761      3.61845     18.45101         0.000005     -0.001083      0.001410
     -2.10011      9.68543     13.43891        -0.004014      0.000692     -0.004757
     -2.13351      6.83404     17.77023        -0.001740     -0.001481      0.000301
      1.38552      0.52416     18.58318        -0.000898     -0.001961     -0.000771
     -0.35033      7.42893     14.88266         0.001448      0.000670     -0.002562
      0.74609      8.14672      2.50461        -0.000076     -0.000958     -0.001735
      0.79951     -0.23895      3.54663         0.007793      0.004305      0.005224
     -0.32965      1.06147     12.56438        -0.002858      0.002190     -0.001652
     -1.00661      7.04774      0.69288         0.004204     -0.000406     -0.003850
      2.48928      4.44781      1.95014         0.003841      0.001482     -0.002243
     -2.12197      8.97160     16.03143        -0.001725     -0.003320     -0.002614
     -0.35879      5.30775     16.33590         0.001680     -0.000355      0.000822
      1.42053      3.34430     14.61523         0.001565      0.002403      0.001709
     -0.36289      1.54468     16.72728         0.000798      0.000795      0.005997
      1.41588     -0.16012     14.71961        -0.000840     -0.001525      0.002757
 -----------------------------------------------------------------------------------
    total drift:                               -0.015787     -0.009930      0.006691
```

The relaxation at 4 GPa is left out, since its atoms were still moving when it stopped, with a force of 407 meV/Å. Its last point was:

```
DAV:  11    -0.714636618664E+03    0.51716E-06   -0.86392E-06 22200   0.146E-02
   1 F= -.71463662E+03 E0= -.71463662E+03  d E =0.000000E+00
  in kB      37.47749    37.24931    37.55344     0.43184    -0.21743     0.24995
```

The last point's cell, positions and forces are:

```
  volume of cell :      757.14
      direct lattice vectors                 reciprocal lattice vectors
     3.498252300 -0.002175400  0.004940400     0.285848326  0.044431717  0.025725383
    -1.747958700 11.234927500  0.018034600     0.000039268  0.088995978  0.011382452
    -1.350517000 -2.462700200 19.259772400    -0.000073361 -0.000094732  0.051904436

 POSITION                                       TOTAL-FORCE (eV/Angst)
 -----------------------------------------------------------------------------------
     -0.01003     10.03266      6.84332        -0.084455     -0.104798     -0.064240
      1.30508      6.40451     11.55698         0.053672      0.041392     -0.052990
      0.78591      4.38851      9.34733         0.033233     -0.037304     -0.002548
      1.19918      1.48002     15.25428        -0.000121     -0.004406     -0.003928
      0.86084      2.78814      6.53848         0.000099      0.074959     -0.003902
     -0.69004      9.32251      6.35106         0.080227      0.103986      0.063263
      1.20088      4.95148     14.85245        -0.000808      0.000866     -0.000767
      0.04785      0.53021      8.70511        -0.034093      0.046189     -0.023773
     -0.55107      3.16589     15.10522         0.003425      0.000980      0.000752
     -0.65432      1.18590      8.17466         0.031857     -0.044434      0.026399
      0.28054      9.00120      9.45300        -0.088968      0.063015      0.091699
     -0.80980      6.21119      7.52860        -0.246974      0.274087      0.172464
     -1.49395      6.99645      7.88272         0.248609     -0.275075     -0.165082
     -0.34374      9.58427     10.14339         0.085955     -0.064078     -0.096219
      0.88450      3.88756      6.54935         0.002277     -0.081495      0.003439
      1.40558      3.48379      9.39787        -0.036007      0.038663      0.004388
     -1.51758      6.77452     10.76850        -0.051007     -0.043214      0.047730
     -0.55018     -0.45666     15.43944        -0.000350     -0.000617     -0.003079
      0.79543     10.62658      0.33175        -0.002673     -0.003011     -0.001236
      0.79381      0.88019      1.18303         0.000442     -0.005915      0.001048
      0.82839      6.89212      4.61742        -0.007150      0.006914      0.007470
      1.19759     -1.93046     17.41935         0.002148      0.002036      0.000906
     -0.91827      5.24487      4.36012         0.002040     -0.002884      0.002328
     -0.55129      3.64808     12.12442         0.001399      0.001386     -0.005055
      2.53475      1.41270      4.41788         0.001196     -0.003073     -0.000305
     -0.53749      3.47733     17.94364         0.000391     -0.002828     -0.001910
     -2.28976      9.44109     12.89855        -0.000499      0.003240     -0.001798
     -2.30000      6.63397     17.24766         0.000744      0.000707     -0.000529
      1.19578      0.39605     18.08573         0.000028      0.000921     -0.000014
     -0.54526      7.20077     14.31082         0.000319      0.002692     -0.001190
      0.81418      8.09537      2.52199         0.001199     -0.003376      0.001531
      0.78077     -0.24155      3.58201        -0.000816      0.002544     -0.006346
     -0.55171      0.96285     12.06183         0.000599     -0.003396     -0.001113
     -0.93247      6.98991      0.71818        -0.000020      0.002981     -0.000833
      2.56926      4.38019      1.90288        -0.001260      0.000654     -0.000488
     -2.29661      8.72255     15.48515         0.001510      0.002377      0.003329
     -0.54912      5.12992     15.80542         0.000832      0.001900      0.000298
      1.19915      3.16252     14.08426         0.000772      0.001626      0.005114
     -0.55082      1.40846     16.24846         0.000238      0.003097      0.004772
      1.20228     -0.27737     14.20036         0.001990      0.002693      0.000415
 -----------------------------------------------------------------------------------
    total drift:                               -0.002743     -0.005065     -0.002949
```

### How far to trust it

These runs follow this polymorph alone, in its own cell and symmetry, so they would miss most transitions.
